# Powder patterns and thermal motion: BaSrMo3PbO9, polymorph F1

DFT here is VASP in r²SCAN+rVV10.

The nominal charges in BaSrMo3PbO9 are Ba +2, Sr +2, Mo +4, Pb +2 and O -2.

The phonons here are calculated in the learned interatomic potential that was used for the structure search.

A powder pattern is how a laboratory would recognise the phase. The lines' places follow from the cell by Bragg's law, λ = 2d sin θ, and their strengths from the structure factor F = Σ f·exp(−2π² g·U·g)·exp(2πi g·r), summed over the atoms. Here g is the reciprocal vector of length 1/d, r an atom's place, U its tensor of mean square displacements, and f its scattering strength. For X-rays f starts at the atomic number and falls with sin θ/λ, and for neutrons it's a fixed length, which doesn't grow with the atomic number. Both come from standard tables for neutral, natural atoms. The wavelength is set to λ = 1.5406 Å (copper Kα₁) throughout.

Polymorph F1 is an ensemble of orderings. Patterns were simulated for ordering F1-240 (Pmm2, 60 atoms), ordering F1-34 (Pmm2, 60 atoms) and ordering F1-106 (Pmm2, 60 atoms), which stand for 44%, 29% and 25% of its weight at 300 K, each for itself and for any uncalculated orderings that are assigned to it. The drawn pattern is their sum with those weights. Each is a periodic ordering, so disorder within a crystal isn't included.

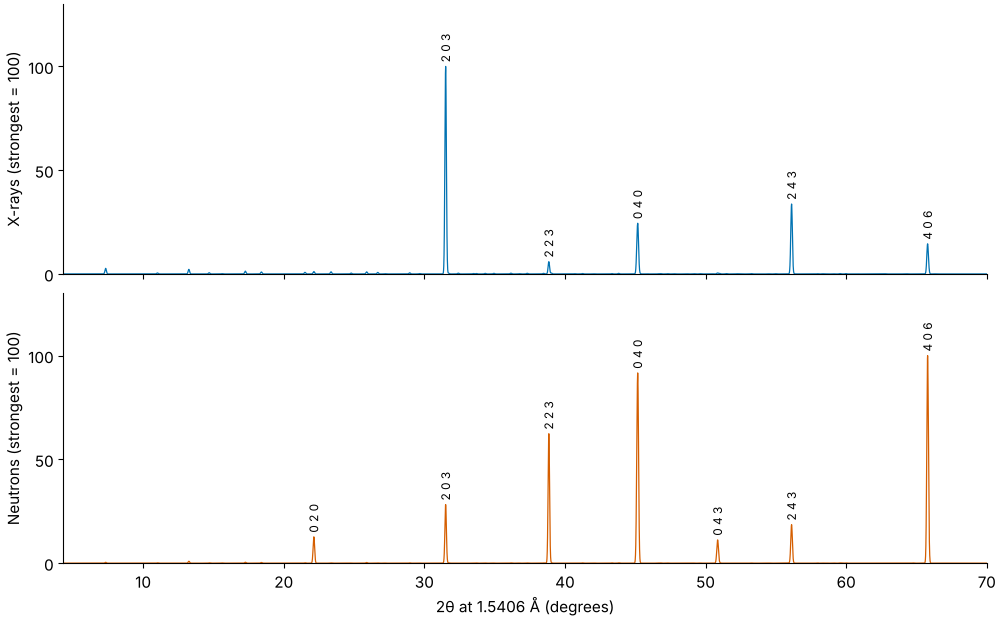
The calculated powder pattern of ordering F1-240, ordering F1-34 and ordering F1-106, added by their weights as separate crystallites, for X-rays (top) and neutrons (bottom). Lines are given a full width of 0.12°, and some strong peaks are labelled, in the conventional cell of ordering F1-240, by the reflection that adds the most at their top.

## Ordering F1-240

DFT's static cell, in Pmm2, has a = 7.985, b = 7.988 and c = 11.994 Å, with α = 90.0°, β = 90.0° and γ = 90.0°. The thermal strain comes from the learned potential's phonons in twelve strained cells. To first order it is the elastic compliance times Σ E·γ/V, where E is a mode's energy with its zero-point part, γ its Grüneisen tensor and V the volume. At 300 K that gives 0.40%, 0.40% and 0.44% along a, b and c. The cell then has a = 8.017, b = 8.021 and c = 12.047 Å, with α = 90.0°, β = 90.0° and γ = 90.0°, which is 1.2% larger in volume. The fractional coordinates are left as DFT's.

### Thermal motion

An atom of mass m has U = Σ E·e·e*/(m·ω²), averaged over the mesh's wave vectors and summed over the branches, where E is a mode's energy with its zero-point part and e the atom's part of its eigenvector. These come from the learned potential's harmonic phonons, on a mesh of 8×8×4. A finite mesh misses a little of the longest waves' motion. At 300 K the distinct sites have the following, in Å², with B = 8π²U for the mean.

| Element and Wyckoff letter | x | y | z | Least U | Middle | Greatest | Mean U | B |
| --- | --- | --- | --- | --- | --- | --- | --- | --- |
| Mo i | 0.7501 | 0.7499 | 0.5008 | 0.0027 | 0.0028 | 0.0028 | 0.0028 | 0.22 |
| Mo i | 0.7501 | 0.7527 | 0.8317 | 0.0030 | 0.0031 | 0.0033 | 0.0031 | 0.25 |
| Sr b | 0.0000 | 0.5000 | 0.3320 | 0.0081 | 0.0088 | 0.0088 | 0.0086 | 0.68 |
| Ba b | 0.0000 | 0.5000 | 0.6673 | 0.0049 | 0.0050 | 0.0052 | 0.0050 | 0.40 |
| Sr d | 0.5000 | 0.5000 | 0.3360 | 0.0082 | 0.0086 | 0.0090 | 0.0086 | 0.68 |
| Pb d | 0.5000 | 0.5000 | 0.6649 | 0.0201 | 0.0248 | 0.0263 | 0.0237 | 1.87 |
| O i | 0.7492 | 0.7539 | 0.6659 | 0.0034 | 0.0078 | 0.0096 | 0.0069 | 0.55 |
| O i | 0.7522 | 0.7524 | 0.9989 | 0.0035 | 0.0084 | 0.0118 | 0.0079 | 0.62 |
| O g | 0.0000 | 0.2441 | 0.8306 | 0.0035 | 0.0085 | 0.0098 | 0.0073 | 0.57 |
| O h | 0.5000 | 0.2518 | 0.5022 | 0.0033 | 0.0081 | 0.0094 | 0.0069 | 0.55 |
| O g | 0.0000 | 0.2574 | 0.1672 | 0.0034 | 0.0082 | 0.0099 | 0.0072 | 0.57 |
| O h | 0.5000 | 0.2462 | 0.8304 | 0.0035 | 0.0079 | 0.0112 | 0.0075 | 0.59 |
| O e | 0.7500 | 0.0000 | 0.5033 | 0.0033 | 0.0074 | 0.0076 | 0.0061 | 0.48 |
| O e | 0.7487 | 0.0000 | 0.8287 | 0.0034 | 0.0098 | 0.0103 | 0.0078 | 0.62 |
| O f | 0.7507 | 0.5000 | 0.8322 | 0.0036 | 0.0065 | 0.0116 | 0.0072 | 0.57 |
| O f | 0.7493 | 0.5000 | 0.1698 | 0.0034 | 0.0075 | 0.0098 | 0.0069 | 0.54 |
| Mo i | 0.7499 | 0.7477 | 0.1673 | 0.0028 | 0.0030 | 0.0031 | 0.0030 | 0.24 |
| Pb b | 0.0000 | 0.5000 | 0.0017 | 0.0213 | 0.0242 | 0.0333 | 0.0262 | 2.07 |
| Ba d | 0.5000 | 0.5000 | 0.9985 | 0.0050 | 0.0052 | 0.0052 | 0.0052 | 0.41 |
| O i | 0.7495 | 0.7443 | 0.3350 | 0.0034 | 0.0076 | 0.0076 | 0.0062 | 0.49 |
| O g | 0.0000 | 0.2502 | 0.5001 | 0.0033 | 0.0063 | 0.0090 | 0.0062 | 0.49 |
| O h | 0.5000 | 0.2504 | 0.1680 | 0.0035 | 0.0064 | 0.0098 | 0.0065 | 0.52 |
| O e | 0.7521 | 0.0000 | 0.1651 | 0.0035 | 0.0081 | 0.0083 | 0.0066 | 0.52 |
| O f | 0.7479 | 0.5000 | 0.4992 | 0.0033 | 0.0075 | 0.0102 | 0.0070 | 0.55 |
| Ba c | 0.5000 | 0.0000 | 0.3332 | 0.0050 | 0.0050 | 0.0051 | 0.0050 | 0.40 |
| Sr c | 0.5000 | 0.0000 | 0.6676 | 0.0082 | 0.0084 | 0.0091 | 0.0086 | 0.68 |
| Ba a | 0.0000 | 0.0000 | 0.3322 | 0.0050 | 0.0051 | 0.0051 | 0.0051 | 0.40 |
| Sr a | 0.0000 | 0.0000 | 0.6673 | 0.0080 | 0.0086 | 0.0087 | 0.0084 | 0.67 |
| Pb c | 0.5000 | 0.0000 | 0.0041 | 0.0210 | 0.0241 | 0.0336 | 0.0262 | 2.07 |
| Pb a | 0.0000 | 0.0000 | 0.0030 | 0.0188 | 0.0269 | 0.0273 | 0.0243 | 1.92 |

| T (K) | Mean U of Mo | Mean U of Sr | Mean U of Ba | Mean U of Pb | Mean U of O |
| --- | --- | --- | --- | --- | --- |
| 0 | 0.0009 | 0.0019 | 0.0011 | 0.0021 | 0.0033 |
| 100 | 0.0013 | 0.0032 | 0.0019 | 0.0086 | 0.0038 |
| 200 | 0.0021 | 0.0058 | 0.0035 | 0.0168 | 0.0052 |
| 300 | 0.0030 | 0.0086 | 0.0051 | 0.0251 | 0.0070 |
| 400 | 0.0039 | 0.0113 | 0.0067 | 0.0335 | 0.0088 |
| 600 | 0.0057 | 0.0169 | 0.0100 | 0.0502 | 0.0128 |
| 900 | 0.0086 | 0.0253 | 0.0150 | 0.0752 | 0.0188 |

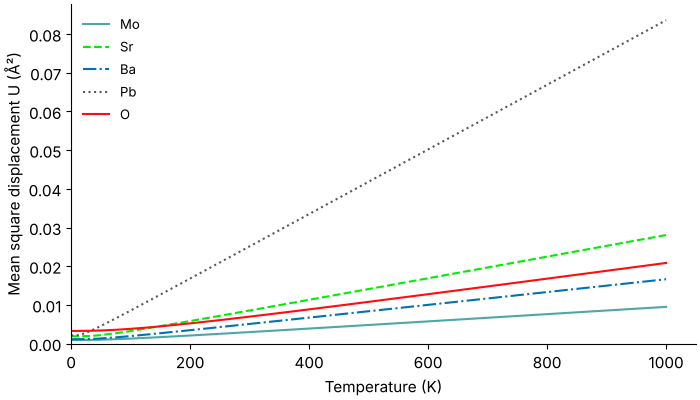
The harmonic mean square displacement along one direction in ordering F1-240, averaged over directions and over each element's atoms. What remains at 0 K is zero-point motion.

### The strongest X-ray line, worked through

For 2 0 3, d = 2.8369 Å, so 2θ = 31.51° and sin θ/λ = 0.1763 per Å. Each element's sum is over its atoms in the calculated cell of 60, and holds their phases and thermal factors.

| Element | f (electrons) | Sum, real part | Imaginary part |
| --- | --- | --- | --- |
| Mo | 34.42 | 11.910 | −0.020 |
| Sr | 31.02 | 3.914 | 0.053 |
| Ba | 46.14 | 3.950 | −0.039 |
| Pb | 71.44 | 3.764 | 0.126 |
| O | 6.03 | −11.904 | 0.004 |

Adding f times each sum gives |F| = 910.8 electrons. The line's strength is |F|² times the number of equivalent reflections, 4, times the Lorentz and polarisation factor (1 + cos²2θ)/(sin²θ·cos θ) = 24.3. Neutrons have the same form without the factor 1 + cos²2θ.

### Lines

From 2θ = 3.1° to 70°, 37 distinct reflections reach 1% of the strongest for X-rays or for neutrons. Reflections that overlap are listed apart.

| h k l | d (Å) | 2θ (°) | Equivalents | X-ray F (electrons) | X-ray strength (strongest = 100) | Neutron F (fm) | Neutron strength (strongest = 100) |
| --- | --- | --- | --- | --- | --- | --- | --- |
| 0 0 1 | 12.0468 | 7.33 | 2 | 98.9 | 11.8 | 6.8 | 0.7 |
| 0 1 1 | 6.6763 | 13.25 | 4 | 87.2 | 5.5 | 9.8 | 0.9 |
| 1 0 1 | 6.6739 | 13.26 | 4 | 48.1 | 1.7 | 8.4 | 0.7 |
| 0 0 2 | 6.0234 | 14.69 | 2 | 99.2 | 2.9 | 7.7 | 0.2 |
| 1 1 1 | 5.1302 | 17.27 | 8 | 46.5 | 1.8 | 8.1 | 0.7 |
| 0 1 2 | 4.8164 | 18.41 | 4 | 83.8 | 2.6 | 7.6 | 0.3 |
| 0 0 3 | 4.0156 | 22.12 | 2 | 96.0 | 1.2 | 64.2 | 7.1 |
| 0 2 0 | 4.0103 | 22.15 | 2 | 94.7 | 1.1 | 64.2 | 7.1 |
| 2 0 0 | 4.0083 | 22.16 | 2 | 94.8 | 1.1 | 64.3 | 7.1 |
| 0 2 1 | 3.8050 | 23.36 | 4 | 95.2 | 2.1 | 7.5 | 0.2 |
| 2 0 1 | 3.8033 | 23.37 | 4 | 94.8 | 2.0 | 7.4 | 0.2 |
| 2 1 1 | 3.4365 | 25.91 | 8 | 89.8 | 2.9 | 5.9 | 0.2 |
| 0 2 2 | 3.3381 | 26.68 | 4 | 95.1 | 1.6 | 7.6 | 0.1 |
| 2 0 2 | 3.3370 | 26.69 | 4 | 95.0 | 1.6 | 7.5 | 0.1 |
| 2 1 2 | 3.0809 | 28.96 | 8 | 74.2 | 1.6 | 4.7 | 0.1 |
| 0 2 3 | 2.8376 | 31.50 | 4 | 910.4 | 100.0 | 93.8 | 15.4 |
| 2 0 3 | 2.8369 | 31.51 | 4 | 910.8 | 100.0 | 93.8 | 15.4 |
| 2 2 0 | 2.8350 | 31.53 | 4 | 909.8 | 99.6 | 93.7 | 15.4 |
| 0 1 4 | 2.8195 | 31.71 | 4 | 95.5 | 1.1 | 6.7 | 0.1 |
| 2 2 1 | 2.7596 | 32.42 | 8 | 82.6 | 1.5 | 6.5 | 0.1 |
| 2 2 2 | 2.5651 | 34.95 | 8 | 83.2 | 1.3 | 7.6 | 0.2 |
| 2 2 3 | 2.3160 | 38.85 | 8 | 336.9 | 17.3 | 204.9 | 100.0 |
| 0 0 6 | 2.0078 | 45.12 | 2 | 1032.3 | 29.1 | 360.7 | 59.5 |
| 0 4 0 | 2.0052 | 45.18 | 2 | 1028.6 | 28.8 | 360.2 | 59.1 |
| 4 0 0 | 2.0041 | 45.21 | 2 | 1030.7 | 28.9 | 361.1 | 59.4 |
| 0 2 6 | 1.7954 | 50.81 | 4 | 78.3 | 0.3 | 67.8 | 3.4 |
| 2 0 6 | 1.7952 | 50.82 | 4 | 78.7 | 0.3 | 67.6 | 3.4 |
| 0 4 3 | 1.7939 | 50.86 | 4 | 75.5 | 0.2 | 67.9 | 3.4 |
| 2 4 0 | 1.7933 | 50.88 | 4 | 74.6 | 0.2 | 68.0 | 3.4 |
| 4 0 3 | 1.7932 | 50.88 | 4 | 76.3 | 0.2 | 67.9 | 3.4 |
| 4 2 0 | 1.7927 | 50.89 | 4 | 75.4 | 0.2 | 67.8 | 3.4 |
| 2 2 6 | 1.6385 | 56.08 | 8 | 734.7 | 36.0 | 92.0 | 10.8 |
| 2 4 3 | 1.6374 | 56.12 | 8 | 732.7 | 35.7 | 91.9 | 10.8 |
| 4 2 3 | 1.6370 | 56.14 | 8 | 733.5 | 35.7 | 91.6 | 10.7 |
| 0 4 6 | 1.4188 | 65.77 | 4 | 827.1 | 16.0 | 346.3 | 60.2 |
| 4 0 6 | 1.4184 | 65.79 | 4 | 828.9 | 16.1 | 347.2 | 60.5 |
| 4 4 0 | 1.4175 | 65.83 | 4 | 826.0 | 15.9 | 346.6 | 60.2 |

## Ordering F1-34

DFT's static cell, in Pmm2, has a = 7.990, b = 8.004 and c = 11.972 Å, with α = 90.0°, β = 90.0° and γ = 90.0°. The thermal strain comes from the learned potential's phonons in twelve strained cells. To first order it is the elastic compliance times Σ E·γ/V, where E is a mode's energy with its zero-point part, γ its Grüneisen tensor and V the volume. At 300 K that gives 0.39%, 0.32% and 0.45% along a, b and c. The cell then has a = 8.020, b = 8.030 and c = 12.026 Å, with α = 90.0°, β = 90.0° and γ = 90.0°, which is 1.2% larger in volume. The fractional coordinates are left as DFT's.

### Thermal motion

An atom of mass m has U = Σ E·e·e*/(m·ω²), averaged over the mesh's wave vectors and summed over the branches, where E is a mode's energy with its zero-point part and e the atom's part of its eigenvector. These come from the learned potential's harmonic phonons, on a mesh of 8×8×4. A finite mesh misses a little of the longest waves' motion. At 300 K the distinct sites have the following, in Å², with B = 8π²U for the mean.

| Element and Wyckoff letter | x | y | z | Least U | Middle | Greatest | Mean U | B |
| --- | --- | --- | --- | --- | --- | --- | --- | --- |
| Mo i | 0.7518 | 0.7509 | 0.5021 | 0.0027 | 0.0029 | 0.0030 | 0.0029 | 0.23 |
| Mo i | 0.7500 | 0.7494 | 0.1672 | 0.0028 | 0.0031 | 0.0031 | 0.0030 | 0.24 |
| Sr c | 0.5000 | 0.0000 | 0.6657 | 0.0078 | 0.0087 | 0.0095 | 0.0086 | 0.68 |
| Ba c | 0.5000 | 0.0000 | 0.3337 | 0.0049 | 0.0050 | 0.0051 | 0.0050 | 0.39 |
| Pb d | 0.5000 | 0.5000 | 0.6779 | 0.0193 | 0.0208 | 0.0209 | 0.0203 | 1.61 |
| Ba d | 0.5000 | 0.5000 | 0.3362 | 0.0049 | 0.0054 | 0.0055 | 0.0053 | 0.42 |
| O i | 0.7550 | 0.7515 | 0.3359 | 0.0034 | 0.0078 | 0.0081 | 0.0064 | 0.51 |
| O i | 0.7493 | 0.7496 | 0.9977 | 0.0035 | 0.0065 | 0.0116 | 0.0072 | 0.57 |
| O e | 0.2458 | 0.0000 | 0.1672 | 0.0034 | 0.0078 | 0.0082 | 0.0065 | 0.51 |
| O f | 0.2423 | 0.5000 | 0.5034 | 0.0034 | 0.0077 | 0.0113 | 0.0075 | 0.59 |
| O e | 0.2494 | 0.0000 | 0.8278 | 0.0035 | 0.0076 | 0.0094 | 0.0068 | 0.54 |
| O f | 0.2485 | 0.5000 | 0.1679 | 0.0035 | 0.0064 | 0.0099 | 0.0066 | 0.52 |
| O g | 0.0000 | 0.7549 | 0.5033 | 0.0033 | 0.0095 | 0.0096 | 0.0075 | 0.59 |
| O g | 0.0000 | 0.7547 | 0.1680 | 0.0033 | 0.0078 | 0.0106 | 0.0073 | 0.57 |
| O h | 0.5000 | 0.7476 | 0.1668 | 0.0035 | 0.0065 | 0.0075 | 0.0058 | 0.46 |
| O h | 0.5000 | 0.7501 | 0.8267 | 0.0034 | 0.0088 | 0.0106 | 0.0076 | 0.60 |
| Mo i | 0.7523 | 0.7522 | 0.8301 | 0.0029 | 0.0029 | 0.0032 | 0.0030 | 0.24 |
| Ba c | 0.5000 | 0.0000 | 0.9985 | 0.0050 | 0.0053 | 0.0053 | 0.0052 | 0.41 |
| Pb d | 0.5000 | 0.5000 | 0.9993 | 0.0252 | 0.0262 | 0.0275 | 0.0263 | 2.07 |
| O i | 0.7535 | 0.7533 | 0.6655 | 0.0033 | 0.0093 | 0.0095 | 0.0073 | 0.58 |
| O e | 0.2484 | 0.0000 | 0.5027 | 0.0034 | 0.0075 | 0.0093 | 0.0067 | 0.53 |
| O f | 0.2508 | 0.5000 | 0.8270 | 0.0035 | 0.0088 | 0.0106 | 0.0076 | 0.60 |
| O g | 0.0000 | 0.7505 | 0.8284 | 0.0035 | 0.0076 | 0.0093 | 0.0068 | 0.53 |
| O h | 0.5000 | 0.7520 | 0.5036 | 0.0035 | 0.0076 | 0.0080 | 0.0063 | 0.50 |
| Sr b | 0.0000 | 0.5000 | 0.6645 | 0.0081 | 0.0086 | 0.0089 | 0.0085 | 0.67 |
| Pb b | 0.0000 | 0.5000 | 0.3329 | 0.0201 | 0.0223 | 0.0265 | 0.0229 | 1.81 |
| Sr a | 0.0000 | 0.0000 | 0.6679 | 0.0078 | 0.0079 | 0.0084 | 0.0080 | 0.63 |
| Sr a | 0.0000 | 0.0000 | 0.3330 | 0.0081 | 0.0090 | 0.0093 | 0.0088 | 0.70 |
| Ba b | 0.0000 | 0.5000 | 0.9994 | 0.0051 | 0.0052 | 0.0052 | 0.0052 | 0.41 |
| Pb a | 0.0000 | 0.0000 | 0.0115 | 0.0198 | 0.0204 | 0.0217 | 0.0206 | 1.63 |

| T (K) | Mean U of Mo | Mean U of Sr | Mean U of Ba | Mean U of Pb | Mean U of O |
| --- | --- | --- | --- | --- | --- |
| 0 | 0.0009 | 0.0019 | 0.0012 | 0.0020 | 0.0033 |
| 100 | 0.0013 | 0.0032 | 0.0020 | 0.0077 | 0.0038 |
| 200 | 0.0021 | 0.0058 | 0.0035 | 0.0151 | 0.0052 |
| 300 | 0.0030 | 0.0085 | 0.0051 | 0.0225 | 0.0069 |
| 400 | 0.0039 | 0.0112 | 0.0068 | 0.0300 | 0.0088 |
| 600 | 0.0057 | 0.0168 | 0.0102 | 0.0450 | 0.0127 |
| 900 | 0.0085 | 0.0251 | 0.0152 | 0.0675 | 0.0188 |

### The strongest X-ray line, worked through

For 2 2 0, d = 2.8373 Å, so 2θ = 31.51° and sin θ/λ = 0.1762 per Å. Each element's sum is over its atoms in the calculated cell of 60, and holds their phases and thermal factors.

| Element | f (electrons) | Sum, real part | Imaginary part |
| --- | --- | --- | --- |
| Mo | 34.43 | 11.908 | 0.000 |
| Sr | 31.02 | 3.917 | 0.000 |
| Ba | 46.14 | 3.950 | 0.000 |
| Pb | 71.44 | 3.781 | 0.000 |
| O | 6.03 | −11.896 | 0.000 |

Adding f times each sum gives |F| = 912.1 electrons. The line's strength is |F|² times the number of equivalent reflections, 4, times the Lorentz and polarisation factor (1 + cos²2θ)/(sin²θ·cos θ) = 24.3. Neutrons have the same form without the factor 1 + cos²2θ.

### Lines

From 2θ = 3.1° to 70°, 38 distinct reflections reach 1% of the strongest for X-rays or for neutrons. Reflections that overlap are listed apart.

| h k l | d (Å) | 2θ (°) | Equivalents | X-ray F (electrons) | X-ray strength (strongest = 100) | Neutron F (fm) | Neutron strength (strongest = 100) |
| --- | --- | --- | --- | --- | --- | --- | --- |
| 0 0 1 | 12.0264 | 7.34 | 2 | 64.4 | 5.0 | 6.0 | 0.6 |
| 0 1 0 | 8.0298 | 11.01 | 2 | 82.2 | 3.6 | 2.9 | 0.1 |
| 0 1 1 | 6.6781 | 13.25 | 4 | 38.6 | 1.1 | 1.2 | 0.0 |
| 1 0 1 | 6.6727 | 13.26 | 4 | 54.6 | 2.2 | 9.6 | 0.9 |
| 1 1 0 | 5.6746 | 15.60 | 4 | 52.4 | 1.4 | 9.1 | 0.6 |
| 1 1 1 | 5.1320 | 17.27 | 8 | 89.9 | 6.9 | 10.2 | 1.2 |
| 1 1 2 | 4.1271 | 21.51 | 8 | 84.9 | 3.9 | 7.9 | 0.5 |
| 0 2 0 | 4.0149 | 22.12 | 2 | 95.5 | 1.2 | 64.2 | 7.1 |
| 2 0 0 | 4.0102 | 22.15 | 2 | 96.2 | 1.2 | 64.0 | 7.0 |
| 0 0 3 | 4.0088 | 22.16 | 2 | 98.8 | 1.2 | 64.4 | 7.1 |
| 0 2 1 | 3.8083 | 23.34 | 4 | 71.1 | 1.1 | 2.7 | 0.0 |
| 2 0 1 | 3.8043 | 23.36 | 4 | 71.0 | 1.1 | 2.7 | 0.0 |
| 2 1 0 | 3.5877 | 24.80 | 4 | 81.7 | 1.3 | 4.7 | 0.1 |
| 0 1 3 | 3.5867 | 24.80 | 4 | 81.6 | 1.3 | 4.8 | 0.1 |
| 1 2 1 | 3.4402 | 25.88 | 8 | 53.2 | 1.0 | 8.7 | 0.4 |
| 1 1 3 | 3.2742 | 27.21 | 8 | 55.7 | 1.0 | 8.5 | 0.3 |
| 2 2 0 | 2.8373 | 31.51 | 4 | 912.1 | 100.0 | 94.0 | 15.5 |
| 0 2 3 | 2.8368 | 31.51 | 4 | 909.2 | 99.3 | 93.7 | 15.4 |
| 2 0 3 | 2.8352 | 31.53 | 4 | 909.6 | 99.3 | 93.7 | 15.4 |
| 2 1 3 | 2.6734 | 33.49 | 8 | 71.5 | 1.1 | 4.7 | 0.1 |
| 1 1 4 | 2.6567 | 33.71 | 8 | 78.4 | 1.3 | 9.6 | 0.3 |
| 1 3 1 | 2.4842 | 36.13 | 8 | 75.0 | 1.0 | 9.3 | 0.2 |
| 2 2 3 | 2.3159 | 38.85 | 8 | 337.6 | 17.3 | 204.7 | 100.0 |
| 0 4 0 | 2.0074 | 45.13 | 2 | 1033.1 | 29.0 | 361.2 | 59.7 |
| 4 0 0 | 2.0051 | 45.18 | 2 | 1034.1 | 29.0 | 361.1 | 59.6 |
| 0 0 6 | 2.0044 | 45.20 | 2 | 1022.5 | 28.3 | 358.4 | 58.6 |
| 2 4 0 | 1.7951 | 50.82 | 4 | 78.5 | 0.3 | 67.4 | 3.4 |
| 0 4 3 | 1.7950 | 50.83 | 4 | 80.3 | 0.3 | 67.6 | 3.4 |
| 4 2 0 | 1.7938 | 50.86 | 4 | 79.9 | 0.3 | 67.2 | 3.4 |
| 0 2 6 | 1.7933 | 50.88 | 4 | 84.8 | 0.3 | 68.7 | 3.5 |
| 4 0 3 | 1.7933 | 50.88 | 4 | 82.0 | 0.3 | 67.4 | 3.4 |
| 2 0 6 | 1.7929 | 50.89 | 4 | 85.5 | 0.3 | 68.6 | 3.5 |
| 2 4 3 | 1.6383 | 56.09 | 8 | 734.8 | 35.8 | 91.9 | 10.8 |
| 4 2 3 | 1.6374 | 56.13 | 8 | 736.1 | 35.9 | 92.4 | 10.9 |
| 2 2 6 | 1.6371 | 56.14 | 8 | 729.6 | 35.3 | 92.0 | 10.8 |
| 4 4 0 | 1.4187 | 65.77 | 4 | 832.2 | 16.1 | 347.6 | 60.7 |
| 0 4 6 | 1.4184 | 65.79 | 4 | 822.9 | 15.8 | 345.0 | 59.8 |
| 4 0 6 | 1.4176 | 65.83 | 4 | 823.9 | 15.8 | 345.0 | 59.8 |

## Ordering F1-106

DFT's static cell, in Pmm2, has a = 7.986, b = 7.992 and c = 11.993 Å, with α = 90.0°, β = 90.0° and γ = 90.0°. The thermal strain comes from the learned potential's phonons in twelve strained cells. To first order it is the elastic compliance times Σ E·γ/V, where E is a mode's energy with its zero-point part, γ its Grüneisen tensor and V the volume. At 300 K that gives 0.41%, 0.41% and 0.42% along a, b and c. The cell then has a = 8.019, b = 8.025 and c = 12.044 Å, with α = 90.0°, β = 90.0° and γ = 90.0°, which is 1.2% larger in volume. The fractional coordinates are left as DFT's.

### Thermal motion

An atom of mass m has U = Σ E·e·e*/(m·ω²), averaged over the mesh's wave vectors and summed over the branches, where E is a mode's energy with its zero-point part and e the atom's part of its eigenvector. These come from the learned potential's harmonic phonons, on a mesh of 8×8×4. A finite mesh misses a little of the longest waves' motion. At 300 K the distinct sites have the following, in Å², with B = 8π²U for the mean.

| Element and Wyckoff letter | x | y | z | Least U | Middle | Greatest | Mean U | B |
| --- | --- | --- | --- | --- | --- | --- | --- | --- |
| Mo i | 0.7515 | 0.7527 | 0.5023 | 0.0028 | 0.0029 | 0.0031 | 0.0029 | 0.23 |
| Mo i | 0.7519 | 0.7512 | 0.8300 | 0.0028 | 0.0030 | 0.0033 | 0.0030 | 0.24 |
| Ba b | 0.0000 | 0.5000 | 0.3339 | 0.0048 | 0.0050 | 0.0052 | 0.0050 | 0.40 |
| Sr b | 0.0000 | 0.5000 | 0.6677 | 0.0082 | 0.0085 | 0.0092 | 0.0086 | 0.68 |
| Ba d | 0.5000 | 0.5000 | 0.3357 | 0.0050 | 0.0053 | 0.0056 | 0.0053 | 0.42 |
| Pb d | 0.5000 | 0.5000 | 0.6644 | 0.0226 | 0.0250 | 0.0253 | 0.0243 | 1.92 |
| O i | 0.7516 | 0.7519 | 0.6657 | 0.0033 | 0.0094 | 0.0095 | 0.0074 | 0.58 |
| O i | 0.7548 | 0.7503 | 0.9976 | 0.0035 | 0.0083 | 0.0086 | 0.0068 | 0.54 |
| O g | 0.0000 | 0.2492 | 0.8271 | 0.0034 | 0.0096 | 0.0099 | 0.0077 | 0.60 |
| O h | 0.5000 | 0.2455 | 0.5042 | 0.0034 | 0.0079 | 0.0122 | 0.0078 | 0.62 |
| O g | 0.0000 | 0.2452 | 0.1676 | 0.0033 | 0.0080 | 0.0097 | 0.0070 | 0.56 |
| O h | 0.5000 | 0.2479 | 0.8285 | 0.0035 | 0.0077 | 0.0084 | 0.0065 | 0.52 |
| O e | 0.7536 | 0.0000 | 0.5044 | 0.0033 | 0.0095 | 0.0096 | 0.0075 | 0.59 |
| O e | 0.7515 | 0.0000 | 0.8275 | 0.0034 | 0.0075 | 0.0096 | 0.0068 | 0.54 |
| O f | 0.7544 | 0.5000 | 0.8284 | 0.0034 | 0.0078 | 0.0120 | 0.0077 | 0.61 |
| O f | 0.7520 | 0.5000 | 0.1667 | 0.0035 | 0.0063 | 0.0079 | 0.0059 | 0.47 |
| Mo i | 0.7507 | 0.7503 | 0.1674 | 0.0028 | 0.0029 | 0.0034 | 0.0030 | 0.24 |
| Pb b | 0.0000 | 0.5000 | 0.9994 | 0.0210 | 0.0243 | 0.0314 | 0.0255 | 2.02 |
| Ba d | 0.5000 | 0.5000 | 0.9975 | 0.0049 | 0.0053 | 0.0056 | 0.0052 | 0.41 |
| O i | 0.7522 | 0.7552 | 0.3365 | 0.0034 | 0.0078 | 0.0082 | 0.0065 | 0.51 |
| O g | 0.0000 | 0.2476 | 0.5041 | 0.0033 | 0.0075 | 0.0094 | 0.0067 | 0.53 |
| O h | 0.5000 | 0.2491 | 0.1683 | 0.0035 | 0.0064 | 0.0079 | 0.0059 | 0.47 |
| O e | 0.7518 | 0.0000 | 0.1693 | 0.0033 | 0.0077 | 0.0107 | 0.0073 | 0.57 |
| O f | 0.7506 | 0.5000 | 0.5045 | 0.0035 | 0.0078 | 0.0085 | 0.0066 | 0.52 |
| Pb c | 0.5000 | 0.0000 | 0.3303 | 0.0219 | 0.0250 | 0.0282 | 0.0251 | 1.98 |
| Sr c | 0.5000 | 0.0000 | 0.6651 | 0.0083 | 0.0085 | 0.0091 | 0.0086 | 0.68 |
| Sr a | 0.0000 | 0.0000 | 0.3323 | 0.0080 | 0.0089 | 0.0094 | 0.0088 | 0.69 |
| Sr a | 0.0000 | 0.0000 | 0.6683 | 0.0078 | 0.0078 | 0.0082 | 0.0080 | 0.63 |
| Ba c | 0.5000 | 0.0000 | 0.9996 | 0.0048 | 0.0052 | 0.0055 | 0.0052 | 0.41 |
| Pb a | 0.0000 | 0.0000 | 0.0058 | 0.0195 | 0.0196 | 0.0311 | 0.0234 | 1.85 |

| T (K) | Mean U of Mo | Mean U of Ba | Mean U of Sr | Mean U of Pb | Mean U of O |
| --- | --- | --- | --- | --- | --- |
| 0 | 0.0009 | 0.0012 | 0.0019 | 0.0021 | 0.0033 |
| 100 | 0.0013 | 0.0020 | 0.0032 | 0.0084 | 0.0038 |
| 200 | 0.0021 | 0.0035 | 0.0058 | 0.0164 | 0.0052 |
| 300 | 0.0030 | 0.0052 | 0.0085 | 0.0246 | 0.0069 |
| 400 | 0.0039 | 0.0068 | 0.0112 | 0.0327 | 0.0088 |
| 600 | 0.0058 | 0.0102 | 0.0168 | 0.0491 | 0.0127 |
| 900 | 0.0086 | 0.0153 | 0.0251 | 0.0736 | 0.0187 |

### The strongest X-ray line, worked through

For 2 0 3, d = 2.8370 Å, so 2θ = 31.51° and sin θ/λ = 0.1762 per Å. Each element's sum is over its atoms in the calculated cell of 60, and holds their phases and thermal factors.

| Element | f (electrons) | Sum, real part | Imaginary part |
| --- | --- | --- | --- |
| Mo | 34.42 | 11.898 | −0.024 |
| Ba | 46.14 | 3.947 | 0.001 |
| Sr | 31.02 | 3.916 | 0.003 |
| Pb | 71.44 | 3.774 | 0.000 |
| O | 6.03 | −11.888 | 0.055 |

Adding f times each sum gives |F| = 911.1 electrons. The line's strength is |F|² times the number of equivalent reflections, 4, times the Lorentz and polarisation factor (1 + cos²2θ)/(sin²θ·cos θ) = 24.3. Neutrons have the same form without the factor 1 + cos²2θ.

### Lines

From 2θ = 3.1° to 70°, 32 distinct reflections reach 1% of the strongest for X-rays or for neutrons. Reflections that overlap are listed apart.

| h k l | d (Å) | 2θ (°) | Equivalents | X-ray F (electrons) | X-ray strength (strongest = 100) | Neutron F (fm) | Neutron strength (strongest = 100) |
| --- | --- | --- | --- | --- | --- | --- | --- |
| 0 0 1 | 12.0441 | 7.33 | 2 | 60.7 | 4.4 | 6.4 | 0.6 |
| 0 1 1 | 6.6781 | 13.25 | 4 | 52.5 | 2.0 | 8.9 | 0.7 |
| 1 0 1 | 6.6749 | 13.25 | 4 | 96.4 | 6.8 | 11.4 | 1.2 |
| 1 1 1 | 5.1316 | 17.27 | 8 | 70.5 | 4.2 | 3.2 | 0.1 |
| 1 0 2 | 4.8154 | 18.41 | 4 | 90.6 | 3.1 | 10.5 | 0.5 |
| 1 1 2 | 4.1290 | 21.50 | 8 | 74.7 | 3.0 | 4.8 | 0.2 |
| 0 0 3 | 4.0147 | 22.12 | 2 | 96.4 | 1.2 | 63.8 | 7.0 |
| 0 2 0 | 4.0123 | 22.14 | 2 | 94.0 | 1.1 | 64.3 | 7.1 |
| 2 0 0 | 4.0095 | 22.15 | 2 | 95.3 | 1.2 | 64.2 | 7.1 |
| 0 2 1 | 3.8066 | 23.35 | 4 | 67.9 | 1.0 | 2.3 | 0.0 |
| 2 0 1 | 3.8042 | 23.36 | 4 | 69.4 | 1.1 | 2.5 | 0.0 |
| 1 2 1 | 3.4388 | 25.89 | 8 | 85.7 | 2.7 | 10.0 | 0.5 |
| 1 2 2 | 3.0825 | 28.94 | 8 | 79.2 | 1.8 | 8.9 | 0.3 |
| 0 2 3 | 2.8380 | 31.50 | 4 | 910.0 | 99.8 | 93.8 | 15.4 |
| 2 0 3 | 2.8370 | 31.51 | 4 | 911.1 | 100.0 | 93.9 | 15.5 |
| 2 2 0 | 2.8361 | 31.52 | 4 | 909.8 | 99.7 | 93.7 | 15.4 |
| 2 2 3 | 2.3164 | 38.85 | 8 | 337.2 | 17.3 | 204.8 | 100.0 |
| 0 0 6 | 2.0073 | 45.13 | 2 | 1030.8 | 29.0 | 359.4 | 59.0 |
| 0 4 0 | 2.0062 | 45.16 | 2 | 1027.9 | 28.8 | 360.4 | 59.3 |
| 4 0 0 | 2.0048 | 45.19 | 2 | 1031.6 | 28.9 | 361.0 | 59.4 |
| 0 2 6 | 1.7952 | 50.82 | 4 | 78.8 | 0.3 | 67.1 | 3.4 |
| 2 0 6 | 1.7950 | 50.83 | 4 | 79.8 | 0.3 | 66.9 | 3.3 |
| 0 4 3 | 1.7946 | 50.84 | 4 | 74.3 | 0.2 | 67.8 | 3.4 |
| 2 4 0 | 1.7941 | 50.85 | 4 | 73.5 | 0.2 | 68.2 | 3.5 |
| 4 0 3 | 1.7936 | 50.87 | 4 | 77.9 | 0.3 | 67.3 | 3.4 |
| 4 2 0 | 1.7934 | 50.88 | 4 | 76.2 | 0.2 | 67.7 | 3.4 |
| 2 2 6 | 1.6385 | 56.09 | 8 | 734.9 | 35.9 | 92.7 | 11.0 |
| 2 4 3 | 1.6380 | 56.10 | 8 | 731.7 | 35.6 | 91.5 | 10.7 |
| 4 2 3 | 1.6374 | 56.13 | 8 | 734.2 | 35.8 | 91.9 | 10.7 |
| 0 4 6 | 1.4190 | 65.76 | 4 | 825.4 | 15.9 | 345.2 | 59.9 |
| 4 0 6 | 1.4185 | 65.78 | 4 | 828.4 | 16.0 | 345.7 | 60.0 |
| 4 4 0 | 1.4181 | 65.80 | 4 | 826.1 | 15.9 | 346.8 | 60.4 |

## Limits

As a test, six supercells were drawn from the harmonic phonons' own distribution of displacements, with zero-point motion. This is the rms force that the harmonic constants miss in them, as a share of the whole, at the first of 100, 300 and 600 K where it passes 40%. The test's supercell is smaller than the phonons', and has harmonic constants of its own. A large share need not shift an element's mean frequency much.

| T (K) | All atoms of ordering F1-240 | Mo | Sr | Ba | Pb | O |
| --- | --- | --- | --- | --- | --- | --- |
| 300 | 25% | 25% | 28% | 20% | 65% | 21% |

| T (K) | All atoms of ordering F1-34 | Mo | Sr | Ba | Pb | O |
| --- | --- | --- | --- | --- | --- | --- |
| 300 | 23% | 24% | 27% | 21% | 52% | 19% |

| T (K) | All atoms of ordering F1-106 | Mo | Ba | Sr | Pb | O |
| --- | --- | --- | --- | --- | --- | --- |
| 300 | 23% | 24% | 20% | 30% | 58% | 19% |

Texture, absorption, anomalous scattering and diffuse scattering are left out. Each ordering is periodic, so lines that come only from its order would be weaker, broader or absent in a disordered sample. The neutron pattern is the nuclei's alone, with no magnetic lines. For Pb in ordering F1-240 65% of the rms force isn't harmonic at 300 K, so that element's motion is rough from there. For Pb in ordering F1-34 52% of the rms force isn't harmonic at 300 K, so that element's motion is rough from there. For Pb in ordering F1-106 58% of the rms force isn't harmonic at 300 K, so that element's motion is rough from there. No separate long-range electric term is added to the phonons, so the splitting of longitudinal from transverse optical modes is missing at Γ and rough near it.


DFT did not finish relaxing ordering F1-240, so its peaks' angles, and their shifts in the learned potential's cell, are for a
  cell that isn't at DFT's minimum.